# Inelastic neutron scattering: Ba5VSe4N2, polymorph S1

The nominal charges in Ba5VSe4N2 are Ba +2, V +4, Se -2 and N -3.

The phonons here are calculated in the learned interatomic potential that was used for the structure search.

A neutron that creates a phonon loses that phonon's energy, so the scattering at each momentum transfer Q maps the spectrum. For one mode of angular frequency ω and eigenvector e, the strength is |Σ b·exp(−Q·U·Q/2)·(Q·e)/√m|²·(n + 1)·ħ/(2ω). Σ runs over the primitive cell's N atoms, b is the natural element's coherent scattering length in pymatgen's table, U the atom's mean square displacement, m its mass and n the mode's occupation. The dynamical matrix is taken at Q with the atoms' positions in its phases, so e already holds the phase factor through which the atoms interfere. S(Q, E) is the sum of the strengths in an energy bin, averaged over the directions of Q, and divided by N and by the bin's width. Modes under 0.1 THz are left out.

## Polymorph S1

The phonons are the learned potential's, from a supercell of 1392 atoms. In each of 40 shells of Q, 0.25 1/Å thick, 100 vectors were drawn at random. The table gives S(Q, E) in thousandths of fm² per meV and atom, averaged over ranges of Q in 1/Å. Empty rows are skipped. Below the optical modes the scattering comes from few of the vectors, and is the least sure. Warming fills the low modes, but its thermal factor also weakens every one-phonon line, so the warm spectrum can lie under the cold one at high energies.

| Energy (meV) | 20 K, Q 0 to 2 | 20 K, Q 2 to 4 | 20 K, Q 4 to 6 | 20 K, Q 6 to 8 | 20 K, Q 8 to 10 | 300 K, Q 2 to 10 |
| --- | --- | --- | --- | --- | --- | --- |
| 0.0 to 2.6 | 0.4 | 9.7 | 13.1 | 58.2 | 43.4 | 178.8 |
| 2.6 to 5.2 | 2.0 | 23.9 | 51.3 | 109.2 | 170.3 | 324.0 |
| 5.2 to 7.8 | 5.4 | 55.4 | 136.4 | 253.1 | 376.5 | 507.2 |
| 7.8 to 10.4 | 6.2 | 54.5 | 148.6 | 266.1 | 409.5 | 425.4 |
| 10.4 to 13.0 | 4.3 | 35.6 | 92.2 | 171.8 | 244.4 | 216.8 |
| 13.0 to 15.6 | 8.7 | 55.1 | 144.8 | 266.0 | 399.4 | 302.8 |
| 15.6 to 18.2 | 4.5 | 31.2 | 81.6 | 150.7 | 226.4 | 150.0 |
| 18.2 to 20.8 | 4.1 | 26.4 | 70.2 | 119.7 | 186.0 | 111.1 |
| 20.8 to 23.4 | 1.7 | 12.5 | 28.0 | 52.2 | 74.8 | 37.6 |
| 23.4 to 26.0 | 1.1 | 11.3 | 24.8 | 49.1 | 59.2 | 32.1 |
| 26.0 to 28.5 | 3.6 | 22.4 | 57.3 | 99.1 | 142.7 | 70.0 |
| 28.5 to 31.1 | 4.6 | 31.0 | 89.0 | 145.0 | 199.7 | 97.4 |
| 31.1 to 33.7 | 2.3 | 14.9 | 36.8 | 63.0 | 87.6 | 41.5 |
| 33.7 to 36.3 | 1.0 | 6.1 | 13.1 | 22.4 | 29.8 | 14.4 |
| 36.3 to 38.9 | 0.3 | 2.0 | 4.9 | 8.4 | 13.4 | 5.5 |
| 38.9 to 41.5 | 0.8 | 5.1 | 13.0 | 19.7 | 29.2 | 12.6 |
| 41.5 to 44.1 | 1.2 | 6.8 | 17.1 | 30.1 | 42.6 | 17.7 |
| 44.1 to 46.7 | 1.0 | 5.3 | 12.9 | 22.3 | 32.4 | 13.3 |
| 46.7 to 49.3 | 1.5 | 9.3 | 22.2 | 41.6 | 54.0 | 23.3 |
| 49.3 to 51.9 | 1.3 | 8.0 | 19.1 | 33.7 | 52.3 | 20.2 |
| 51.9 to 54.5 | 1.2 | 6.1 | 15.9 | 26.2 | 39.5 | 14.9 |
| 57.1 to 59.7 | 0.2 | 2.0 | 4.7 | 10.9 | 12.2 | 5.8 |
| 59.7 to 62.3 | 0.5 | 4.4 | 11.2 | 17.5 | 28.2 | 11.7 |
| 62.3 to 64.9 | 0.3 | 2.1 | 7.0 | 11.7 | 16.3 | 7.1 |
| 64.9 to 67.5 | 0.5 | 2.7 | 7.1 | 12.4 | 18.5 | 7.6 |
| 67.5 to 70.1 | 0.9 | 5.4 | 13.2 | 22.6 | 33.4 | 13.9 |
| 98.6 to 101.2 | 1.2 | 8.6 | 22.0 | 39.7 | 59.6 | 20.5 |
| 101.2 to 103.8 | 0.2 | 1.2 | 1.8 | 4.0 | 6.3 | 2.1 |

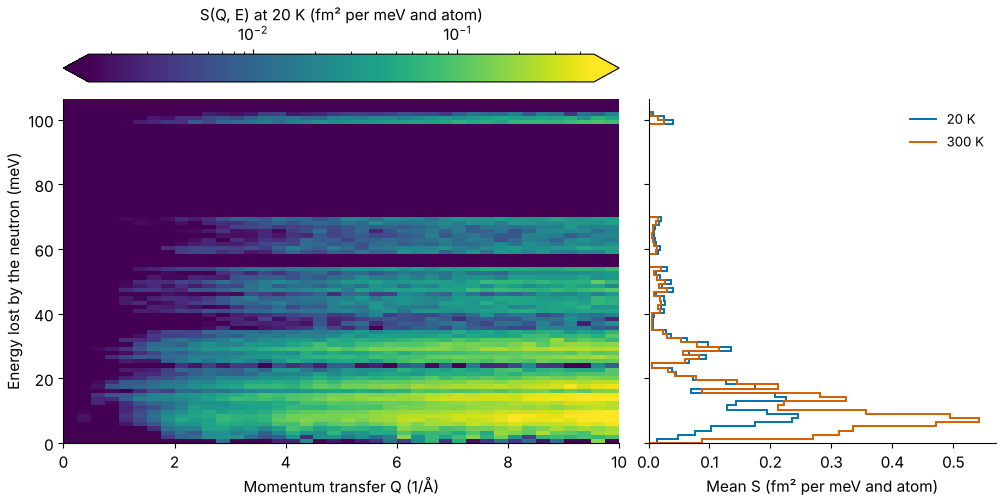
The coherent one-phonon scattering by a powder of S1 at 20 K (left, on a logarithmic scale), and its mean over Q from 2 to 10 1/Å at two temperatures (right). The speckle comes from sampling 100 vectors in each shell of Q.

These are the peaks of the mean spectrum at 20 K. A peak is a bin, 1.30 meV wide, that stands over three combined standard errors above the dip between it and any higher one. The search starts after the first bin that lies wholly above 0.1 THz, and at most the ten highest are listed.

| Energy (meV) | THz | S (fm² per meV and atom) | Standard error of S over ten batches of directions |
| --- | --- | --- | --- |
| 8.4 | 2.04 | 0.2448 | ±0.0036 |
| 13.6 | 3.29 | 0.2250 | ±0.0028 |
| 17.5 | 4.24 | 0.1748 | ±0.0038 |
| 26.6 | 6.43 | 0.0948 | ±0.0017 |
| 29.2 | 7.06 | 0.1353 | ±0.0025 |
| 43.5 | 10.51 | 0.0276 | ±0.0014 |
| 47.4 | 11.45 | 0.0408 | ±0.0015 |
| 50.0 | 12.08 | 0.0374 | ±0.0015 |
| 53.8 | 13.02 | 0.0308 | ±0.0008 |
| 99.3 | 24.00 | 0.0400 | ±0.0010 |

## Limits

As a test, six supercells were drawn from the harmonic phonons' own distribution of displacements, with zero-point motion. This is the rms force that the harmonic constants miss in them, as a share of the whole, at the first of 100, 300 and 600 K where it passes 40%. The test's supercell is smaller than the phonons', and has harmonic constants of its own. A large share need not shift an element's mean frequency much.

| T (K) | All atoms of S1 | N | V | Se | Ba |
| --- | --- | --- | --- | --- | --- |
| 600 | 38% | 41% | 42% | 31% | 34% |

The bars cover the sampling alone. Incoherent scattering, absorption, scattering by several phonons and the modes' widths are left out, as is which Q and E an instrument can reach. For V in S1 42% of the rms force isn't harmonic at 600 K, so that element's motion is rough from there. No separate long-range electric term is added to the phonons, so the splitting of longitudinal from transverse optical modes is missing at Γ and rough near it. The potential has no spins, and magnetic scattering is left out.
